# Raman spectrum: Y2V4Cu3O16, polymorph S4

The nominal charges in Y2V4Cu3O16 are Y +3, V +5, Cu +2 and O -2.

## The Raman tensors

A vibration scatters light if it changes the polarisability. The modes are from r²SCAN+rVV10 with a Hubbard U of 3.47 eV on Cu. Each allowed mode was frozen in, by 0.03 Å for the atom that moves most and in both senses, and ε∞ was calculated for both in HSE06, in our DFT code, on a mesh of 3×3×2 k-points. The slope of the polarisability is V/4π times that of ε∞, and was averaged over the symmetry. This took the place of third-order perturbation theory, which was used only without spin.

The log of the vibrations tells of the spins and the U.

Our DFT code returned these values of ε∞, as xx, yy, zz, yz, xz and xy, with the normal coordinate Q in Å √amu:

| cm⁻¹ | Symmetry | Q | At +Q | At −Q |
| --- | --- | --- | --- | --- |
| 68.4 | A | 0.2934 | 4.503504 4.332445 4.657724 -0.001159 0.091701 0.033484 | 4.494294 4.335292 4.649774 -0.004183 0.093130 0.042484 |
| 95.8 | A | 0.4277 | 4.497481 4.333180 4.657212 -0.002842 0.093786 0.038101 | 4.500533 4.335237 4.650476 -0.002408 0.091255 0.038202 |
| 105.2 | A | 0.4364 | 4.496923 4.333929 4.654712 -0.003532 0.092008 0.038034 | 4.501736 4.335301 4.653403 -0.001905 0.092966 0.038378 |
| 109.0 | A | 0.4376 | 4.501788 4.335730 4.647653 -0.007034 0.093883 0.036799 | 4.496267 4.332839 4.659751 0.001825 0.090974 0.039569 |
| 113.7 | A | 0.5118 | 4.499520 4.335542 4.649478 0.001804 0.090017 0.035193 | 4.499512 4.333737 4.658846 -0.007324 0.095047 0.040857 |
| 127.3 | A | 0.5530 | 4.490119 4.328901 4.664481 -0.005809 0.094751 0.036592 | 4.509241 4.340321 4.643216 0.000761 0.090731 0.039729 |
| 133.1 | A | 0.3636 | 4.492308 4.329160 4.660281 0.000823 0.089951 0.037080 | 4.506214 4.340046 4.647796 -0.006197 0.095126 0.039378 |
| 140.0 | A | 0.3611 | 4.506526 4.336741 4.652598 -0.004205 0.091349 0.037145 | 4.491986 4.332155 4.655062 -0.001132 0.093629 0.039084 |
| 143.0 | A | 0.4794 | 4.493127 4.332555 4.653977 -0.003167 0.091339 0.038860 | 4.506083 4.336772 4.654472 -0.002161 0.093912 0.037291 |
| 148.7 | A | 0.5447 | 4.496451 4.340035 4.648120 -0.002581 0.088195 0.032634 | 4.502069 4.329374 4.660867 -0.002645 0.096618 0.043866 |
| 153.9 | A | 0.2927 | 4.502319 4.335469 4.653446 -0.003934 0.092416 0.037798 | 4.495859 4.332949 4.654454 -0.001374 0.092424 0.038544 |
| 163.8 | A | 0.3373 | 4.504025 4.332830 4.652045 -0.001587 0.088057 0.033588 | 4.494576 4.335913 4.655878 -0.003740 0.096767 0.042741 |
| 167.0 | A | 0.5651 | 4.485874 4.321489 4.658650 -0.002044 0.098855 0.041480 | 4.513480 4.349021 4.650491 -0.003079 0.086481 0.035138 |
| 173.4 | A | 0.4164 | 4.499393 4.336057 4.659802 -0.003603 0.093072 0.035970 | 4.498048 4.332673 4.648411 -0.001752 0.091742 0.040434 |
| 183.2 | A | 0.3426 | 4.500568 4.334321 4.649921 -0.003265 0.092312 0.037262 | 4.497506 4.334438 4.658409 -0.001876 0.092408 0.039152 |
| 188.3 | A | 0.4760 | 4.494101 4.331834 4.650358 0.002227 0.093816 0.039514 | 4.504020 4.337157 4.657605 -0.007637 0.091124 0.037002 |
| 195.9 | A | 0.2855 | 4.493667 4.343030 4.662336 -0.003907 0.092086 0.040330 | 4.504826 4.326109 4.645739 -0.001504 0.092809 0.036118 |
| 199.0 | A | 0.3373 | 4.503504 4.335750 4.653800 -0.001150 0.095324 0.041738 | 4.494611 4.333173 4.654124 -0.004066 0.089406 0.034881 |
| 208.2 | A | 0.2990 | 4.499279 4.339364 4.646086 -0.004341 0.091787 0.040228 | 4.499407 4.329942 4.662017 -0.000853 0.093184 0.035964 |
| 213.1 | A | 0.5117 | 4.500291 4.335029 4.662287 -0.009315 0.088201 0.039847 | 4.498870 4.333844 4.646564 0.003798 0.096974 0.036288 |
| 215.9 | A | 0.4370 | 4.489527 4.338431 4.661185 -0.005101 0.088137 0.033364 | 4.509732 4.331262 4.648472 -0.000680 0.096952 0.042844 |
| 219.6 | A | 0.3626 | 4.498521 4.336224 4.667984 0.004534 0.096054 0.038019 | 4.500510 4.332982 4.641217 -0.009695 0.089035 0.038251 |
| 226.0 | A | 0.4335 | 4.506738 4.343117 4.649910 -0.006390 0.087855 0.041459 | 4.491568 4.326201 4.658995 0.000720 0.096745 0.034801 |
| 227.6 | A | 0.3173 | 4.500635 4.332350 4.646468 -0.000901 0.091404 0.036847 | 4.498354 4.336944 4.662121 -0.004508 0.093500 0.039292 |
| 241.6 | A | 0.4771 | 4.497905 4.338305 4.650850 -0.008889 0.097655 0.046900 | 4.501893 4.332189 4.658938 0.003425 0.087521 0.029886 |
| 248.9 | A | 0.3597 | 4.498162 4.345043 4.655259 -0.002101 0.093564 0.039341 | 4.501190 4.324668 4.653223 -0.003368 0.091194 0.037177 |
| 262.7 | A | 0.2782 | 4.495686 4.341718 4.653798 -0.003006 0.090035 0.039463 | 4.503112 4.327789 4.654753 -0.002475 0.094853 0.037203 |
| 264.4 | A | 0.3771 | 4.500658 4.337428 4.660379 -0.005271 0.090002 0.043033 | 4.499641 4.333072 4.650025 -0.000028 0.095021 0.033652 |
| 268.3 | A | 0.4032 | 4.511231 4.346496 4.647174 -0.001264 0.101330 0.036424 | 4.489637 4.324554 4.663267 -0.003743 0.084332 0.040118 |
| 279.9 | A | 0.2915 | 4.499221 4.331708 4.659520 -0.008761 0.095822 0.037857 | 4.500403 4.338176 4.649932 0.003345 0.089192 0.038386 |
| 281.9 | A | 0.3207 | 4.497289 4.343310 4.657038 -0.001003 0.096061 0.037357 | 4.502468 4.327001 4.652120 -0.004429 0.088834 0.039084 |
| 285.3 | A | 0.3049 | 4.494685 4.328504 4.648439 -0.008420 0.093600 0.042130 | 4.504978 4.341182 4.661607 0.003235 0.091292 0.034106 |
| 292.4 | A | 0.3379 | 4.501652 4.335163 4.658565 0.002212 0.096139 0.036243 | 4.498832 4.335364 4.651259 -0.007412 0.088835 0.040444 |
| 303.7 | A | 0.2812 | 4.505530 4.344117 4.660865 -0.001887 0.091178 0.040812 | 4.493868 4.325567 4.648253 -0.003554 0.093892 0.036019 |
| 309.7 | A | 0.2886 | 4.495852 4.344911 4.655255 -0.000641 0.091108 0.039750 | 4.503910 4.325897 4.654665 -0.004627 0.093910 0.036760 |
| 312.5 | A | 0.2615 | 4.493389 4.325615 4.660900 -0.006349 0.093430 0.029512 | 4.505898 4.344091 4.648091 0.000999 0.091594 0.046893 |
| 332.8 | A | 0.2610 | 4.491712 4.332997 4.655563 -0.002388 0.095753 0.038523 | 4.507473 4.336922 4.653015 -0.003064 0.089199 0.037807 |
| 337.5 | A | 0.2553 | 4.487028 4.348905 4.652008 0.007894 0.093651 0.039834 | 4.511872 4.320712 4.656599 -0.013399 0.091348 0.036756 |
| 352.1 | A | 0.2845 | 4.504489 4.315735 4.663641 -0.021349 0.101553 0.037684 | 4.495055 4.354343 4.645719 0.016193 0.083711 0.038683 |
| 359.6 | A | 0.2417 | 4.499152 4.329982 4.661387 -0.004741 0.097683 0.036648 | 4.499990 4.339458 4.647160 -0.000581 0.087354 0.039820 |
| 366.8 | A | 0.2205 | 4.492361 4.338175 4.661553 -0.000174 0.097643 0.035572 | 4.506698 4.331307 4.647109 -0.005226 0.087379 0.041157 |
| 369.6 | A | 0.2753 | 4.510087 4.325129 4.654115 -0.006694 0.089808 0.039102 | 4.489633 4.344689 4.655623 0.001570 0.095323 0.037562 |
| 385.3 | A | 0.3131 | 4.468222 4.343951 4.670484 -0.007497 0.104963 0.029415 | 4.532825 4.327255 4.640374 0.002121 0.080579 0.047055 |
| 390.7 | A | 0.3244 | 4.493485 4.332383 4.672049 -0.012130 0.101236 0.030415 | 4.506920 4.339641 4.638989 0.006789 0.083717 0.046159 |
| 409.6 | A | 0.2513 | 4.486851 4.336513 4.658636 -0.007908 0.098543 0.042517 | 4.512224 4.333392 4.650585 0.002415 0.086490 0.033893 |
| 414.7 | A | 0.2759 | 4.491808 4.333045 4.663613 -0.003340 0.097312 0.030254 | 4.507909 4.337514 4.646205 -0.002040 0.087711 0.046295 |
| 418.0 | A | 0.2914 | 4.506111 4.326768 4.662480 -0.008219 0.090028 0.041521 | 4.494683 4.344122 4.649008 0.003026 0.094875 0.035563 |
| 430.8 | A | 0.2640 | 4.496957 4.328454 4.660095 -0.000685 0.082664 0.038781 | 4.503000 4.341939 4.650000 -0.004228 0.102100 0.037514 |
| 435.6 | A | 0.2445 | 4.497226 4.341432 4.642369 -0.001934 0.091688 0.038876 | 4.502196 4.328867 4.667869 -0.003792 0.092998 0.037716 |
| 446.5 | A | 0.2789 | 4.497374 4.341127 4.651093 -0.005525 0.088407 0.033764 | 4.503315 4.329393 4.658824 0.000271 0.096367 0.042670 |
| 466.8 | A | 0.2821 | 4.498188 4.334730 4.652844 0.000787 0.092425 0.037483 | 4.502614 4.337183 4.659024 -0.006438 0.093571 0.039087 |
| 481.9 | A | 0.2771 | 4.496607 4.333346 4.661645 0.000349 0.097005 0.034729 | 4.504518 4.337000 4.648396 -0.005714 0.087547 0.041894 |
| 490.2 | A | 0.2721 | 4.503022 4.334129 4.657158 -0.004005 0.088241 0.037072 | 4.497793 4.336265 4.653339 -0.001086 0.096327 0.039617 |
| 524.5 | A | 0.1721 | 4.505150 4.337647 4.659421 -0.000389 0.087895 0.034697 | 4.494628 4.331786 4.650097 -0.004718 0.096436 0.041851 |
| 547.8 | A | 0.1441 | 4.499732 4.336335 4.657178 0.000006 0.092904 0.038177 | 4.498697 4.332575 4.651245 -0.005291 0.092230 0.038208 |
| 566.5 | A | 0.1554 | 4.498704 4.336965 4.654012 -0.005144 0.092622 0.038083 | 4.500815 4.332536 4.654888 -0.000138 0.091979 0.038236 |
| 717.9 | A | 0.2324 | 4.504752 4.325259 4.658521 -0.001372 0.091959 0.041452 | 4.492265 4.340945 4.648296 -0.002522 0.092643 0.034276 |
| 720.1 | A | 0.2366 | 4.495955 4.339663 4.658983 -0.010398 0.092779 0.050576 | 4.501662 4.329754 4.649021 0.004803 0.091715 0.025280 |
| 734.1 | A | 0.2289 | 4.498853 4.328699 4.650510 0.002131 0.096677 0.035209 | 4.498514 4.339277 4.655141 -0.007598 0.089208 0.040867 |
| 745.7 | A | 0.2713 | 4.504100 4.322767 4.641111 -0.002941 0.098859 0.033088 | 4.493145 4.345865 4.666925 -0.001657 0.085375 0.044071 |
| 747.8 | A | 0.2886 | 4.504527 4.324209 4.659046 0.000989 0.091877 0.044812 | 4.492648 4.343450 4.647043 -0.005171 0.093687 0.032850 |
| 763.8 | A | 0.2052 | 4.496441 4.324987 4.649914 -0.003448 0.091219 0.029195 | 4.501025 4.343586 4.657036 -0.001863 0.092965 0.047027 |
| 769.6 | A | 0.3064 | 4.507501 4.347971 4.662908 -0.000887 0.093669 0.055073 | 4.491379 4.321104 4.645618 -0.002374 0.093564 0.021577 |
| 780.3 | A | 0.2668 | 4.517103 4.352929 4.665654 -0.003666 0.087357 0.034798 | 4.484906 4.319544 4.645704 -0.001729 0.098895 0.041576 |
| 784.1 | A | 0.2060 | 4.506076 4.329897 4.665839 0.000850 0.101437 0.036829 | 4.492302 4.339071 4.642899 -0.005806 0.083683 0.039623 |
| 806.4 | A | 0.2658 | 4.523293 4.366955 4.685756 -0.003546 0.085363 0.044228 | 4.479218 4.306622 4.626504 -0.002862 0.098103 0.032282 |
| 812.0 | A | 0.2589 | 4.507220 4.336188 4.649492 0.001952 0.105442 0.034792 | 4.494626 4.336010 4.661733 -0.007422 0.079444 0.042070 |
| 832.5 | A | 0.1907 | 4.522934 4.352573 4.668753 -0.002589 0.099509 0.033570 | 4.478296 4.319070 4.641107 -0.002974 0.085698 0.043066 |
| 849.0 | A | 0.2010 | 4.513613 4.341467 4.664390 -0.000422 0.092823 0.036288 | 4.487904 4.329296 4.647530 -0.004268 0.091553 0.039532 |
| 864.1 | A | 0.2504 | 4.553846 4.385023 4.718336 -0.001967 0.092259 0.035738 | 4.448591 4.288051 4.594673 -0.003749 0.092854 0.040884 |
| 913.0 | A | 0.1818 | 4.493113 4.337539 4.659078 0.002719 0.085548 0.039944 | 4.507493 4.332979 4.654879 -0.006795 0.099205 0.036474 |
| 958.8 | A | 0.1447 | 4.482962 4.321141 4.632719 -0.005849 0.082527 0.037035 | 4.517023 4.349064 4.677913 0.000858 0.103594 0.040074 |

So the Raman tensors, in Å²/√amu, are as follows, with one for each partner of a degenerate mode.

| cm⁻¹ | Symmetry | xx | yy | zz | yz | xz | xy |
| --- | --- | --- | --- | --- | --- | --- | --- |
| 68.4 | A | 0.363 | -0.112 | 0.313 | 0.119 | -0.056 | -0.354 |
| 95.8 | A | -0.082 | -0.056 | 0.182 | -0.012 | 0.068 | -0.003 |
| 105.2 | A | -0.127 | -0.036 | 0.035 | -0.043 | -0.025 | -0.009 |
| 109.0 | A | 0.146 | 0.076 | -0.319 | -0.234 | 0.077 | -0.073 |
| 113.7 | A | 0.000 | 0.041 | -0.211 | 0.206 | -0.113 | -0.128 |
| 127.3 | A | -0.399 | -0.239 | 0.444 | -0.137 | 0.084 | -0.066 |
| 133.1 | A | -0.442 | -0.346 | 0.397 | 0.223 | -0.164 | -0.073 |
| 140.0 | A | 0.465 | 0.147 | -0.079 | -0.098 | -0.073 | -0.062 |
| 143.0 | A | -0.312 | -0.102 | -0.012 | -0.024 | -0.062 | 0.038 |
| 148.7 | A | -0.119 | 0.226 | -0.270 | 0.001 | -0.179 | -0.238 |
| 153.9 | A | 0.255 | 0.099 | -0.040 | -0.101 | 0.000 | -0.029 |
| 163.8 | A | 0.324 | -0.106 | -0.131 | 0.074 | -0.298 | -0.313 |
| 167.0 | A | -0.564 | -0.563 | 0.167 | 0.021 | 0.253 | 0.130 |
| 173.4 | A | 0.037 | 0.094 | 0.316 | -0.051 | 0.037 | -0.124 |
| 183.2 | A | 0.103 | -0.004 | -0.286 | -0.047 | -0.003 | -0.064 |
| 188.3 | A | -0.241 | -0.129 | -0.176 | 0.239 | 0.065 | 0.061 |
| 195.9 | A | -0.451 | 0.685 | 0.671 | -0.097 | -0.029 | 0.170 |
| 199.0 | A | 0.305 | 0.088 | -0.011 | 0.100 | 0.203 | 0.235 |
| 208.2 | A | -0.005 | 0.364 | -0.615 | -0.135 | -0.054 | 0.165 |
| 213.1 | A | 0.032 | 0.027 | 0.355 | -0.296 | -0.198 | 0.080 |
| 215.9 | A | -0.534 | 0.189 | 0.336 | -0.117 | -0.233 | -0.251 |
| 219.6 | A | -0.063 | 0.103 | 0.853 | 0.453 | 0.224 | -0.007 |
| 226.0 | A | 0.404 | 0.451 | -0.242 | -0.189 | -0.237 | 0.178 |
| 227.6 | A | 0.083 | -0.167 | -0.570 | 0.131 | -0.076 | -0.089 |
| 241.6 | A | -0.097 | 0.148 | -0.196 | -0.298 | 0.245 | 0.412 |
| 248.9 | A | -0.097 | 0.654 | 0.065 | 0.041 | 0.076 | 0.069 |
| 262.7 | A | -0.308 | 0.578 | -0.040 | -0.022 | -0.200 | 0.094 |
| 264.4 | A | 0.031 | 0.133 | 0.317 | -0.160 | -0.154 | 0.288 |
| 268.3 | A | 0.619 | 0.628 | -0.461 | 0.071 | 0.487 | -0.106 |
| 279.9 | A | -0.047 | -0.256 | 0.380 | -0.480 | 0.263 | -0.021 |
| 281.9 | A | -0.186 | 0.587 | 0.177 | 0.124 | 0.260 | -0.062 |
| 285.3 | A | -0.390 | -0.480 | -0.499 | -0.442 | 0.087 | 0.304 |
| 292.4 | A | 0.096 | -0.007 | 0.250 | 0.329 | 0.250 | -0.144 |
| 303.7 | A | 0.479 | 0.762 | 0.518 | 0.069 | -0.111 | 0.197 |
| 309.7 | A | -0.322 | 0.761 | 0.024 | 0.160 | -0.112 | 0.120 |
| 312.5 | A | -0.553 | -0.816 | 0.566 | -0.325 | 0.081 | -0.768 |
| 332.8 | A | -0.698 | -0.174 | 0.113 | 0.030 | 0.290 | 0.032 |
| 337.5 | A | -1.124 | 1.276 | -0.208 | 0.963 | 0.104 | 0.139 |
| 352.1 | A | 0.383 | -1.567 | 0.728 | -1.524 | 0.724 | -0.041 |
| 359.6 | A | -0.040 | -0.453 | 0.680 | -0.199 | 0.494 | -0.152 |
| 366.8 | A | -0.751 | 0.360 | 0.757 | 0.265 | 0.538 | -0.292 |
| 369.6 | A | 0.858 | -0.821 | -0.063 | -0.347 | -0.231 | 0.065 |
| 385.3 | A | -2.383 | 0.616 | 1.111 | -0.355 | 0.899 | -0.651 |
| 390.7 | A | -0.478 | -0.258 | 1.177 | -0.674 | 0.624 | -0.560 |
| 409.6 | A | -1.166 | 0.143 | 0.370 | -0.474 | 0.554 | 0.396 |
| 414.7 | A | -0.674 | -0.187 | 0.729 | -0.054 | 0.402 | -0.671 |
| 418.0 | A | 0.453 | -0.688 | 0.534 | -0.445 | -0.192 | 0.236 |
| 430.8 | A | -0.264 | -0.590 | 0.442 | 0.155 | -0.850 | 0.055 |
| 435.6 | A | -0.235 | 0.594 | -1.205 | 0.088 | -0.063 | 0.055 |
| 446.5 | A | -0.246 | 0.486 | -0.320 | -0.240 | -0.330 | -0.369 |
| 466.8 | A | -0.181 | -0.100 | -0.253 | 0.296 | -0.047 | -0.066 |
| 481.9 | A | -0.330 | -0.152 | 0.552 | 0.253 | 0.394 | -0.299 |
| 490.2 | A | 0.222 | -0.091 | 0.162 | -0.124 | -0.343 | -0.108 |
| 524.5 | A | 0.706 | 0.393 | 0.626 | 0.291 | -0.573 | -0.480 |
| 547.8 | A | 0.083 | 0.301 | 0.475 | 0.425 | 0.054 | -0.002 |
| 566.5 | A | -0.157 | 0.329 | -0.065 | -0.372 | 0.049 | -0.011 |
| 717.9 | A | 0.621 | -0.780 | 0.508 | 0.057 | -0.035 | 0.357 |
| 720.1 | A | -0.279 | 0.484 | 0.486 | -0.742 | 0.053 | 1.235 |
| 734.1 | A | 0.017 | -0.534 | -0.234 | 0.491 | 0.377 | -0.285 |
| 745.7 | A | 0.466 | -0.983 | -1.099 | -0.055 | 0.574 | -0.468 |
| 747.8 | A | 0.475 | -0.770 | 0.480 | 0.246 | -0.073 | 0.479 |
| 763.8 | A | -0.258 | -1.047 | -0.401 | -0.089 | -0.098 | -1.004 |
| 769.6 | A | 0.608 | 1.013 | 0.652 | 0.056 | 0.004 | 1.263 |
| 780.3 | A | 1.394 | 1.445 | 0.864 | -0.084 | -0.499 | -0.294 |
| 784.1 | A | 0.772 | -0.514 | 1.286 | 0.373 | 0.996 | -0.157 |
| 806.4 | A | 1.915 | 2.621 | 2.574 | -0.030 | -0.553 | 0.519 |
| 812.0 | A | 0.562 | 0.008 | -0.546 | 0.418 | 1.160 | -0.325 |
| 832.5 | A | 2.703 | 2.029 | 1.674 | 0.023 | 0.836 | -0.575 |
| 849.0 | A | 1.478 | 0.699 | 0.969 | 0.221 | 0.073 | -0.186 |
| 864.1 | A | 4.855 | 4.473 | 5.705 | 0.082 | -0.027 | -0.237 |
| 913.0 | A | -0.914 | 0.290 | 0.267 | 0.604 | -0.868 | 0.220 |
| 958.8 | A | -2.718 | -2.228 | -3.606 | -0.535 | -1.681 | -0.243 |

## The lines of a powder

A powder sees only a tensor's mean a and its anisotropy γ, summed in squares over any partners. The activity, here for each primitive cell, is 45a² + 7γ², and the depolarisation ratio is 3γ²/(45a² + 4γ²), which is 0.75 unless the mode keeps the whole symmetry. For the strongest line, at 864 cm⁻¹ (A), a² = 25.1113 and γ² = 1.3832 Å⁴/amu, so 45a² + 7γ² = 1139.69. A line's area is the activity times (ν₀ − ν)⁴ (n + 1)/ν, where ν₀ is the laser's 18,797 cm⁻¹ and n is the mode's occupation, here 0.016 at 300 K. These modes include polar ones. Light that is sent straight back makes a wave along its own path, whose field mixes those modes and moves some of their scattering to other frequencies. So the waves were found for 300 directions, and each one's scattering was shared among the modes that it is made of, with a weight of 1/(1 + (Δ/15 cm⁻¹)⁴) for its distance Δ from each. That usually lowers a polar line's activity, and mixing can raise it. The depolarisation ratios are those of the plain tensors. For this line the activity that is seen becomes 925.47. As the share of the light that is sent straight back, this line's is 226 × 10⁻⁹ per cm and steradian.

| cm⁻¹ | Symmetry | a² | γ² | Activity (Å⁴/amu) | Activity seen | Depolarisation | Area (strongest = 100) | Kinetic energy and motion |
| --- | --- | --- | --- | --- | --- | --- | --- | --- |
| 68.4 | A | 0.0353 | 0.633 | 6.02 | 5.82 | 0.46 | 33.3 | Cu 73% |
| 95.8 | A | 0.0002 | 0.0779 | 0.555 | 0.547 | 0.73 | 1.7 | Cu 49%, O 33% |
| 105.2 | A | 0.0019 | 0.0275 | 0.276 | 0.294 | 0.43 | 0.8 | Cu 41%, O 23%, Y 21% |
| 109.0 | A | 0.0011 | 0.386 | 2.75 | 2.62 | 0.73 | 6.4 | O 37%, Cu 32%, V 27% |
| 113.7 | A | 0.0032 | 0.270 | 2.04 | 2.02 | 0.66 | 4.6 | Cu 55%, O 24% |
| 127.3 | A | 0.0042 | 0.692 | 5.03 | 4.61 | 0.70 | 8.5 | Cu 38%, O 37% |
| 133.1 | A | 0.0170 | 0.877 | 6.91 | 7.40 | 0.62 | 12.7 | O 56%, Cu 26% |
| 140.0 | A | 0.0316 | 0.280 | 3.38 | 3.20 | 0.33 | 5.0 | O 33%, Cu 27%, Y 24% |
| 143.0 | A | 0.0201 | 0.0888 | 1.53 | 1.36 | 0.21 | 2.1 | O 39%, Y 29%, V 16% |
| 148.7 | A | 0.0030 | 0.460 | 3.35 | 3.34 | 0.70 | 4.7 | Cu 35%, Y 28%, O 26% |
| 153.9 | A | 0.0110 | 0.0984 | 1.18 | 1.18 | 0.33 | 1.6 | O 38%, Cu 32%, V 19% |
| 163.8 | A | 0.0008 | 0.774 | 5.45 | 6.21 | 0.74 | 7.5 | O 43%, V 25%, Y 18% |
| 167.0 | A | 0.102 | 0.777 | 10.0 | 9.10 | 0.30 | 10.6 | O 29%, V 27%, Cu 25% |
| 173.4 | A | 0.0222 | 0.123 | 1.86 | 1.96 | 0.25 | 2.1 | Y 57%, O 23% |
| 183.2 | A | 0.0039 | 0.140 | 1.16 | 1.98 | 0.57 | 2.0 | O 39%, Y 34%, Cu 20% |
| 188.3 | A | 0.0331 | 0.205 | 2.93 | 3.06 | 0.27 | 2.9 | O 38%, Y 23%, V 22% |
| 195.9 | A | 0.0909 | 1.39 | 13.8 | 11.5 | 0.43 | 10.3 | O 53%, V 21%, Y 15% |
| 199.0 | A | 0.0162 | 0.397 | 3.50 | 5.25 | 0.51 | 4.6 | O 49%, Cu 18%, V 17% |
| 208.2 | A | 0.0073 | 0.879 | 6.48 | 5.07 | 0.69 | 4.1 | O 71% |
| 213.1 | A | 0.0190 | 0.505 | 4.39 | 5.24 | 0.53 | 4.1 | Y 46%, O 34% |
| 215.9 | A | 0 | 1.04 | 7.30 | 7.83 | 0.75 | 6.0 | O 47%, Cu 27%, V 17% |
| 219.6 | A | 0.0885 | 1.48 | 14.3 | 11.0 | 0.45 | 8.1 | O 57%, V 29% |
| 226.0 | A | 0.0417 | 0.820 | 7.62 | 6.41 | 0.48 | 4.5 | O 45%, Y 28%, V 18% |
| 227.6 | A | 0.0475 | 0.418 | 5.07 | 5.83 | 0.33 | 4.1 | O 62%, Y 17% |
| 241.6 | A | 0.0023 | 1.05 | 7.45 | 6.49 | 0.73 | 4.1 | O 48%, V 27%, Cu 16% |
| 248.9 | A | 0.0430 | 0.506 | 5.48 | 6.12 | 0.38 | 3.7 | O 58%, V 20% |
| 262.7 | A | 0.0059 | 0.768 | 5.64 | 5.80 | 0.69 | 3.2 | O 74% |
| 264.4 | A | 0.0258 | 0.459 | 4.37 | 4.61 | 0.46 | 2.5 | O 64% |
| 268.3 | A | 0.0687 | 1.94 | 16.6 | 14.7 | 0.54 | 7.9 | O 54%, V 37% |
| 279.9 | A | 0.0007 | 1.21 | 8.53 | 7.01 | 0.75 | 3.5 | O 68%, V 18% |
| 281.9 | A | 0.0371 | 0.710 | 6.64 | 7.43 | 0.47 | 3.7 | O 70%, V 16% |
| 285.3 | A | 0.208 | 0.895 | 15.6 | 11.8 | 0.21 | 5.8 | O 74% |
| 292.4 | A | 0.0128 | 0.623 | 4.94 | 6.47 | 0.61 | 3.1 | O 67%, V 17% |
| 303.7 | A | 0.344 | 0.238 | 17.1 | 14.2 | 0.04 | 6.4 | O 67%, V 20% |
| 309.7 | A | 0.0237 | 1.08 | 8.60 | 14.6 | 0.60 | 6.3 | O 74%, V 17% |
| 312.5 | A | 0.0716 | 3.72 | 29.3 | 22.3 | 0.62 | 9.5 | O 80%, V 15% |
| 332.8 | A | 0.0639 | 0.765 | 8.23 | 14.9 | 0.39 | 5.8 | O 74%, V 16% |
| 337.5 | A | 0.0004 | 7.27 | 50.9 | 33.5 | 0.75 | 12.8 | O 72% |
| 352.1 | A | 0.0232 | 13.1 | 93.0 | 93.3 | 0.74 | 33.4 | O 89%; bends VO₄ groups |
| 359.6 | A | 0.0039 | 1.90 | 13.5 | 21.4 | 0.73 | 7.4 | O 83%; bends VO₄ groups |
| 366.8 | A | 0.0148 | 3.17 | 22.8 | 21.1 | 0.71 | 7.1 | O 89%; bends VO₄ groups |
| 369.6 | A | 0.0001 | 2.65 | 18.6 | 11.6 | 0.75 | 3.9 | O 92%; bends VO₄ groups |
| 385.3 | A | 0.0479 | 14.8 | 106 | 115 | 0.72 | 36.1 | O 86%; bends VO₄ groups |
| 390.7 | A | 0.0215 | 5.90 | 42.2 | 33.7 | 0.72 | 10.4 | O 91%; bends VO₄ groups |
| 409.6 | A | 0.0473 | 4.13 | 31.0 | 26.0 | 0.66 | 7.5 | O 91%; bends VO₄ groups |
| 414.7 | A | 0.0019 | 3.37 | 23.7 | 25.8 | 0.75 | 7.3 | O 93%; bends VO₄ groups |
| 418.0 | A | 0.0099 | 2.27 | 16.4 | 15.2 | 0.71 | 4.3 | O 88%; bends VO₄ groups |
| 430.8 | A | 0.0189 | 3.08 | 22.4 | 21.7 | 0.70 | 5.8 | O 87%; bends VO₄ groups |
| 435.6 | A | 0.0795 | 2.47 | 20.9 | 21.9 | 0.55 | 5.8 | O 92%; bends VO₄ groups |
| 446.5 | A | 0.0007 | 1.50 | 10.6 | 10.3 | 0.75 | 2.6 | O 90%; bends VO₄ groups |
| 466.8 | A | 0.0318 | 0.300 | 3.53 | 3.48 | 0.34 | 0.8 | O 82%; bends VO₄ groups |
| 481.9 | A | 0.0005 | 1.58 | 11.1 | 11.0 | 0.75 | 2.5 | O 91%; bends VO₄ groups |
| 490.2 | A | 0.0096 | 0.517 | 4.05 | 3.89 | 0.62 | 0.9 | O 85%; bends VO₄ groups |
| 524.5 | A | 0.331 | 2.01 | 29.0 | 29.1 | 0.26 | 6.0 | O 90%; bends VO₄ groups |
| 547.8 | A | 0.0821 | 0.665 | 8.35 | 8.86 | 0.31 | 1.7 | O 87%; bends VO₄ groups |
| 566.5 | A | 0.0013 | 0.622 | 4.41 | 4.75 | 0.73 | 0.9 | O 90%; bends VO₄ groups |
| 717.9 | A | 0.0136 | 2.21 | 16.1 | 17.7 | 0.70 | 2.4 | O 70%, V 29%; stretches V–O out of phase |
| 720.1 | A | 0.0531 | 6.82 | 50.1 | 33.0 | 0.69 | 4.5 | O 67%, V 33%; stretches V–O out of phase |
| 734.1 | A | 0.0625 | 1.62 | 14.2 | 16.4 | 0.52 | 2.2 | O 65%, V 35%; stretches V–O out of phase |
| 745.7 | A | 0.290 | 3.94 | 40.6 | 22.7 | 0.41 | 3.0 | O 67%, V 33%; stretches V–O out of phase |
| 747.8 | A | 0.0038 | 2.44 | 17.3 | 21.1 | 0.74 | 2.7 | O 67%, V 32%; stretches V–O out of phase |
| 763.8 | A | 0.323 | 3.61 | 39.8 | 41.7 | 0.37 | 5.3 | O 67%, V 33%; stretches V–O out of phase |
| 769.6 | A | 0.574 | 4.94 | 60.4 | 37.5 | 0.33 | 4.7 | O 68%, V 32%; stretches V–O out of phase |
| 780.3 | A | 1.52 | 1.34 | 77.9 | 57.5 | 0.05 | 7.1 | O 78%, V 21%; stretches V–O |
| 784.1 | A | 0.265 | 6.05 | 54.2 | 64.2 | 0.50 | 7.8 | O 70%, V 30%; stretches V–O out of phase |
| 806.4 | A | 5.62 | 2.20 | 268 | 244 | 0.03 | 28.7 | O 87%; stretches V–O |
| 812.0 | A | 0.0001 | 5.80 | 40.6 | 59.9 | 0.75 | 7.0 | O 76%, V 23%; stretches V–O out of phase |
| 832.5 | A | 4.56 | 3.91 | 233 | 245 | 0.05 | 27.7 | O 87%; stretches V–O |
| 849.0 | A | 1.10 | 0.735 | 54.6 | 47.7 | 0.04 | 5.3 | O 95%; stretches V–O |
| 864.1 | A | 25.1 | 1.38 | 1140 | 925 | 0.00 | 100.0 | O 95%; stretches V–O |
| 913.0 | A | 0.0142 | 4.92 | 35.1 | 36.8 | 0.73 | 3.7 | O 76%, V 24%; stretches V–O out of phase |
| 958.8 | A | 8.13 | 11.0 | 443 | 275 | 0.08 | 26.1 | O 81%, V 19%; stretches V–O |

The Raman tensors are static ones, which hold for a laser well below the crystal's electronic transitions. On its k-mesh, r²SCAN+rVV10+U gives a gap of 1.74 eV and a smallest direct gap of 1.77 eV. The HSE06 run for the field gives a gap of 3.06 eV on its own mesh. The laser's 2.33 eV lies within the range of these gaps, so the light may be absorbed, and the scattering may be resonant or nearly so.

These gaps are only a guide to where absorption starts, since semilocal functionals tend to make gaps too small, a k-mesh can miss the band edges, and excitons are left out. The modes' frequencies and symmetries don't depend on the laser, but the strengths are those of scattering far from resonance, and a spectrum measured with this laser may have different ones.

A band gap doesn't give the energies of any transitions within the d shell of Cu, which can lie below it. One near the laser's energy could change the lines' strengths.

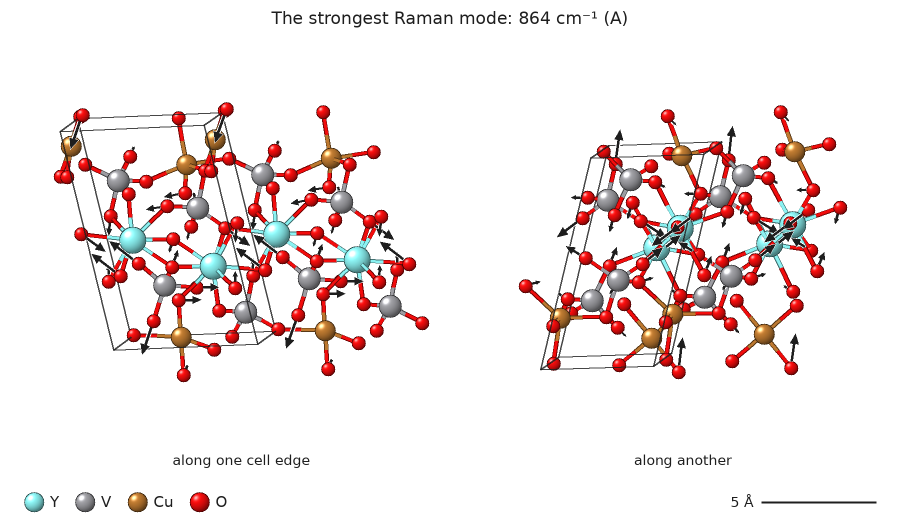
The strongest Raman mode of polymorph S4 of Y2V4Cu3O16, at 864 cm⁻¹ (A). Its kinetic energy and motion: O 95%; stretches V–O. The arrows give the atoms' displacements, much enlarged and seen along two edges of the cell. Those under 15% of the largest are left out.

With each line a Lorentzian of 6 cm⁻¹, an assumed width, the spectrum's peaks are as follows, in % of the tallest.

| cm⁻¹ | Height |
| --- | --- |
| 68 | 33.3 |
| 96 | 2.9 |
| 109 | 8.9 |
| 113 | 7.8 |
| 128 | 12.5 |
| 133 | 16.2 |
| 140 | 9.7 |
| 148 | 7.6 |
| 166 | 15.7 |
| 189 | 6.2 |
| 196 | 14.3 |
| 209 | 8.3 |
| 217 | 13.4 |
| 219 | 13.7 |
| 226 | 10.7 |
| 242 | 5.9 |
| 249 | 5.5 |
| 268 | 10.9 |
| 282 | 10.1 |
| 284 | 10.1 |
| 292 | 5.8 |
| 304 | 9.7 |
| 312 | 15.0 |
| 338 | 16.6 |
| 352 | 35.9 |
| 359 | 14.7 |
| 367 | 13.2 |
| 386 | 39.4 |
| 410 | 11.3 |
| 415 | 12.3 |
| 431 | 8.6 |
| 435 | 8.4 |
| 446 | 3.7 |
| 467 | 1.3 |
| 482 | 2.9 |
| 490 | 1.4 |
| 524 | 6.1 |
| 548 | 1.9 |
| 566 | 1.0 |
| 720 | 6.6 |
| 734 | 3.1 |
| 747 | 5.8 |
| 764 | 7.2 |
| 769 | 7.2 |
| 784 | 12.0 |
| 806 | 31.1 |
| 832 | 29.3 |
| 849 | 10.2 |
| 864 | 100.0 |
| 913 | 4.3 |
| 959 | 26.1 |

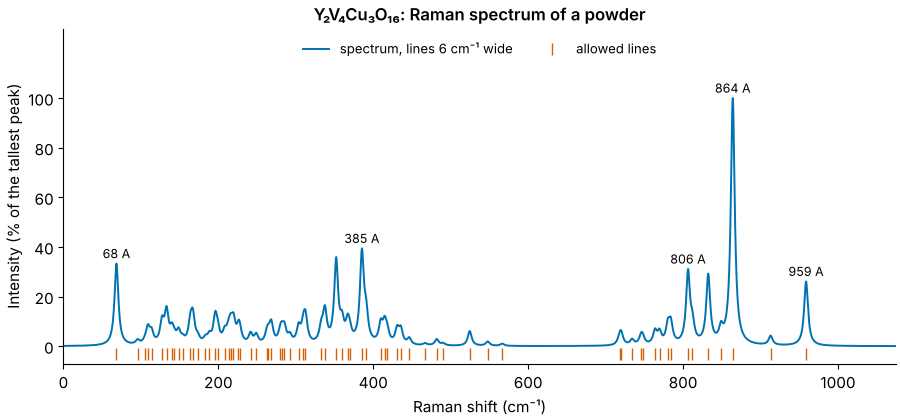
The Stokes Raman spectrum of a powder of polymorph S4 of Y2V4Cu3O16, for a laser at 532 nm and 300 K, with resonance left out, with an assumed width of 6 cm⁻¹. The ticks mark every real line that symmetry allows.

## Error bars

Strong modes were repeated from a mesh of 5×4×3, which returned:

| cm⁻¹ | Symmetry | Q | At +Q | At −Q |
| --- | --- | --- | --- | --- |
| 864.1 | A | 0.2504 | 4.578530 4.394949 4.726383 -0.004636 0.089701 0.038438 | 4.470648 4.296882 4.601820 -0.006182 0.090560 0.043437 |
| 385.3 | A | 0.3131 | 4.490958 4.353252 4.677956 -0.010049 0.102648 0.031912 | 4.556681 4.336654 4.648061 -0.000418 0.078059 0.049800 |

For the mode at 864 cm⁻¹ (A), the tensor above, which is averaged over the symmetry, has a summed square of 76.26 Å⁴/amu. Times (8πQ/V)², with V = 290.28 Å³, that is 0.03583 for the change in ε∞. The repeat gives 0.03683, which differs by 3%, rounded up. For the mode at 385 cm⁻¹ (A), the tensor above, which is averaged over the symmetry, has a summed square of 10.01 Å⁴/amu. Times (8πQ/V)², with V = 290.28 Å³, that is 0.007355 for the change in ε∞. The repeat gives 0.007523, which differs by 3%, rounded up. The areas are uncertain by about as much.

The error bars are numerical, and rounded up. They leave out the functional's own error, which is usually the larger, and all effects of temperature.

```
Our DFT code, HSE06 with spin, ε∞ of a frozen mode: 25 atoms (P1 at rest), 3×3×2 k-points, 500 eV, 112 s (median of 144 runs) on one NVIDIA H100 GPU
Our DFT code, HSE06 with spin, ε∞ of a frozen mode, from a finer mesh: 25 atoms (P1 at rest), 5×4×3 k-points, 500 eV, 5.8 min (median of 4 runs) on one NVIDIA H100 GPU
```

## Limits

The polarisability is the static one. Widths are assumed, and overtones and longitudinal lines are left out.
